# Isotope shifts of the vibrations: Na13Li5Cu4Ag2Cl24, polymorph F3

The nominal charges in Na13Li5Cu4Ag2Cl24 are Na +1, Li +1, Cu +1, Ag +1 and Cl -1.

The state of this polymorph that was run is F3-3.

The modes are from r²SCAN+rVV10, in our DFT code.

Changing an isotope changes the masses and leaves the force constants alone, so the shifts show which atoms each line belongs to. The dynamical matrix was built again from the force constants that were calculated for the vibrations at Γ, with each of the elements below in turn given another mass, and modes were paired by the overlap of their eigenvectors. A star marks a pair whose squared overlap is under 0.7, where the new mass mixes neighbouring modes and the shift means little. The masses are physical constants.

| Element | Usual mass (amu) | Substituted mass (amu) |
| --- | --- | --- |
| Li | 6.940 | 6.015 |
| Cl | 35.450 | 36.966 |
| Cu | 63.546 | 64.928 |
| Ag | 107.868 | 108.905 |

| cm⁻¹ | Symmetry | Li's share (%), and shift with ⁶Li (cm⁻¹) | Cl's share (%), and shift with ³⁷Cl (cm⁻¹) | Cu's share (%), and shift with ⁶⁵Cu (cm⁻¹) | Ag's share (%), and shift with ¹⁰⁹Ag (cm⁻¹) |
| --- | --- | --- | --- | --- | --- |
| 31.1 | A | 0, 0.01 | 8, -0.05 | 85, -0.28 | 5, -0.01 |
| 36.5 | A | 0, 0.01 | 8, -0.06 | 73, -0.29 | 18, -0.03 |
| 39.5 | A | 1, 0.02 | 15, -0.13 | 43, -0.18 | 39, -0.07 |
| 43.3 | A | 5, 0.13 | 25, -0.23 | 19, -0.09 | 50, -0.10 |
| 45.4 | A | 1, 0.02 | 7, -0.07 | 61, -0.31 | 28, -0.06 |
| 47.0 | A | 1, 0.03 | 11, -0.11 | 51, -0.26 | 34, -0.08 |
| 48.2 | A | 1, 0.03 | 12, -0.12 | 36, -0.18 | 49, -0.11 |
| 50.3 | A | 1, 0.02 | 14, -0.15 | 68, -0.37 | 15, -0.04 |
| 53.9 | A | 2, 0.06 | 28, -0.33 | 14, -0.08 | 51, -0.13 |
| 55.5 | A | 1, 0.05 | 34, -0.42 | 25, -0.15 | 31, -0.09 |
| 56.5 | A | 1, 0.03 | 24, -0.28 | 29, -0.17 | 42, -0.11 |
| 61.6 | A | 1, 0.06 | 34, -0.46 | 42, -0.30 | 16, -0.05 |
| 62.8 | A | 1, 0.04 | 48, -0.63 | 38, -0.26 | 6, -0.02 |
| 64.1 | A | 1, 0.04 | 27, -0.37 | 51, -0.35 | 14, -0.04 |
| 64.9 | A | 2, 0.07 | 41, -0.56 | 42, -0.28 | 11, -0.03 |
| 66.2 | A | 1, 0.05 | 44, -0.60 | 31, -0.22 | 11, -0.03 |
| 68.2 | A | 3, 0.14 | 49, -0.70 | 27, -0.20 | 9, -0.03 |
| 73.9 | A | 3, 0.12 | 43, -0.70 | 32, -0.28 | 8, -0.03 |
| 74.8 | A | 2, 0.08 | 27, -0.45 | 55, -0.42 | 6, -0.02 |
| 76.9 | A | 2, 0.11 | 53, -0.81 | 19, -0.14 | 7, -0.03 |
| 78.9 | A | 3, 0.18 | 73, -1.21 | 7, -0.06 | 1, 0.00 |
| 80.9 | A | 1, 0.05 | 63, -1.07 | 5, -0.04 | 2, -0.01 |
| 83.1 | A | 3, 0.14 | 65, -1.13 | 6, -0.05 | 2, -0.01 |
| 84.6 | A | 2, 0.14 | 66, -1.18 | 2, -0.02 | 1, 0.00 |
| 86.1 | A | 2, 0.12 | 70, -1.24 | 2, -0.02 | 1, 0.00 |
| 90.6 | A | 2, 0.14 | 66, -1.28 | 3, -0.03 | 3, -0.01 |
| 92.8 | A | 3, 0.19 | 58, -1.13 | 6, -0.06 | 4, -0.02 |
| 93.6 | A | 2, 0.09 | 62, -1.21 | 4, -0.04 | 2, -0.01 |
| 93.9 | A | 2, 0.15 | 72, -1.40 | 6, -0.06 | 2, -0.01 |
| 95.8 | A | 4, 0.26 | 67, -1.37 | 6, -0.06 | 3, -0.01 |
| 96.3 | A | 2, 0.15 | 62, -1.24 | 2, -0.02 | 2, -0.01 |
| 97.7 | A | 3, 0.18 | 68, -1.40 | 3, -0.03 | 4, -0.02 |
| 101.6 | A | 2, 0.14 | 64, -1.39 | 3, -0.04 | 3, -0.01 |
| 101.8 | A | 3, 0.23 | 65, -1.38 | 3, -0.03 | 1, 0.00 |
| 103.4 | A | 4, 0.26 | 64, -1.39 | 6, -0.06 | 3, -0.01 |
| 104.7 | A | 6, 0.43 | 71, -1.56 | 2, -0.02 | 0, 0.00 |
| 106.2 | A | 2, 0.14 | 64, -1.42 | 2, -0.02 | 4, -0.02 |
| 107.0 | A | 3, 0.20 | 67, -1.51 | 3, -0.03 | 3, -0.02 |
| 110.1 | A | 5, 0.35 | 61, -1.42 | 1, -0.02 | 0, 0.00 |
| 110.5 | A | 2, 0.13 | 70, -1.62 | 4, -0.04 | 3, -0.01 |
| 112.3 | A | 2, 0.16 | 65, -1.53 | 2, -0.03 | 1, 0.00 |
| 114.3 | A | 6, 0.39 | 70, -1.68 | 3, -0.04 | 1, -0.01 |
| 114.7 | A | 4, 0.28 | 66, -1.60 | 2, -0.03 | 1, -0.01 |
| 116.4 | A | 4, 0.28 | 65, -1.60 | 2, -0.02 | 1, -0.01 |
| 117.4 | A | 2, 0.15 | 68, -1.68 | 3, -0.04 | 1, -0.01 |
| 121.4 | A | 2, 0.12 | 73, -1.87 | 3, -0.03 | 2, -0.01 |
| 123.0 | A | 6, 0.46 | 65, -1.68 | 4, -0.05 | 2, -0.01 |
| 125.0 | A | 3, 0.20 | 63, -1.66 | 2, -0.03 | 1, -0.01 |
| 125.7 | A | 3, 0.26 | 59, -1.58 | 1, -0.01 | 1, 0.00 |
| 127.5 | A | 3, 0.23 | 65, -1.80 | 2, -0.03 | 1, 0.00 |
| 127.8 | A | 2, 0.18 | 65, -1.75 | 3, -0.03 | 1, -0.01 |
| 129.4 | A | 3, 0.21 | 70, -1.93 | 1, -0.01 | 1, -0.01 |
| 130.3 | A | 3, 0.21 | 64, -1.76 | 3, -0.03 | 1, -0.01 |
| 131.6 | A | 3, 0.24 | 74, -2.00 | 2, -0.03 | 0, 0.00 |
| 133.2 | A | 2, 0.13 | 64, -1.81 | 2, -0.03 | 0, 0.00 |
| 133.8 | A | 4, 0.22 | 61, -1.70 | 1, -0.01 | 1, -0.01 |
| 134.5 | A | 9, 0.79 | 62, -1.74 | 2, -0.03 | 1, -0.01 |
| 136.9 | A | 4, 0.37 | 56, -1.60 | 1, -0.01 | 1, -0.01 |
| 138.7 | A | 4, 0.34 | 61, -1.77 | 1, -0.02 | 1, -0.01 |
| 140.9 | A | 3, 0.24 | 64, -1.91 | 2, -0.03 | 1, -0.01 |
| 142.1 | A | 6, 0.52 | 54, -1.64 | 1, -0.01 | 2, -0.01 |
| 143.4 | A | 2, 0.12 | 65, -1.92 | 1, -0.02 | 1, -0.01 |
| 144.1 | A | 7, 0.59 | 62, -1.92 | 1, -0.02 | 1, 0.00 |
| 145.2 | A | 6, 0.73 | 61, -1.82 | 0, -0.01 | 1, -0.01 |
| 148.1 | A | 3, 0.27 | 65, -2.05 | 1, -0.01 | 0, 0.00 |
| 150.3 | A | 4, 0.40 | 51, -1.74 | 1, -0.02 | 1, -0.01 |
| 150.9 | A | 3, 0.26 | 58, -1.71 | 1, -0.01 | 1, -0.01 |
| 151.5 | A | 2, 0.22 | 65, -2.05 | 1, -0.01 | 0, 0.00 |
| 153.8 | A | 18, 1.03* | 46, -1.55 | 0, -0.01 | 1, 0.00 |
| 155.0 | A | 4, 0.46* | 65, -2.08 | 1, -0.01 | 0, 0.00 |
| 155.8 | A | 5, 0.60* | 59, -1.93 | 1, -0.02 | 1, -0.01 |
| 156.8 | A | 5, 0.46 | 56, -1.93 | 2, -0.04 | 1, -0.01 |
| 157.6 | A | 4, 0.39 | 51, -1.60 | 1, -0.02 | 0, 0.00 |
| 159.7 | A | 13, 1.28* | 55, -1.82 | 3, -0.05 | 1, -0.01 |
| 161.0 | A | 8, 1.21* | 49, -1.62 | 4, -0.06 | 0, 0.00 |
| 163.6 | A | 17, 2.09* | 54, -1.90 | 0, -0.01 | 0, 0.00 |
| 164.1 | A | 7, 0.44* | 62, -2.07 | 1, -0.02 | 1, 0.00 |
| 164.6 | A | 7, 0.53 | 45, -1.53 | 0, -0.01 | 1, -0.01 |
| 166.2 | A | 12, 1.25* | 53, -1.77 | 0, -0.01 | 1, 0.00 |
| 167.6 | A | 7, 0.73 | 63, -2.25 | 1, -0.02 | 2, -0.01 |
| 169.4 | A | 5, 0.95 | 60, -2.14 | 2, -0.03 | 1, -0.01 |
| 170.2 | A | 10, 1.03* | 56, -1.98 | 1, -0.02 | 0, 0.00 |
| 171.3 | A | 6, 0.81 | 60, -2.12 | 5, -0.10 | 0, 0.00 |
| 173.8 | A | 4, 0.52 | 53, -1.87 | 1, -0.02 | 2, -0.01 |
| 176.9 | A | 4, 0.41 | 66, -2.41 | 1, -0.01 | 4, -0.03 |
| 177.7 | A | 8, 0.96 | 51, -1.86 | 1, -0.01 | 1, -0.01 |
| 179.7 | A | 13, 1.21 | 55, -2.14 | 2, -0.05 | 1, -0.01 |
| 180.4 | A | 11, 1.48* | 53, -1.94 | 0, -0.01 | 1, -0.01 |
| 181.8 | A | 12, 1.61* | 45, -1.70 | 1, -0.02 | 1, 0.00 |
| 184.2 | A | 7, 0.70 | 55, -2.09 | 1, -0.02 | 1, -0.01 |
| 185.0 | A | 12, 1.39 | 43, -1.64 | 0, 0.00 | 0, 0.00 |
| 186.2 | A | 11, 1.79* | 52, -2.00 | 1, -0.03 | 0, 0.00 |
| 186.7 | A | 5, 0.60* | 61, -2.29 | 2, -0.03 | 1, -0.01 |
| 187.6 | A | 7, 0.92 | 48, -1.81 | 1, -0.01 | 1, -0.01 |
| 190.7 | A | 7, 0.75 | 55, -2.16 | 1, -0.02 | 1, -0.01 |
| 191.5 | A | 10, 0.99 | 50, -1.94 | 1, -0.01 | 1, -0.01 |
| 193.4 | A | 8, 1.06 | 45, -1.81 | 1, -0.02 | 0, 0.00 |
| 195.2 | A | 10, 0.95* | 45, -1.87 | 1, -0.02 | 1, -0.01 |
| 196.4 | A | 8, 1.13* | 54, -2.14 | 1, -0.03 | 1, -0.01 |
| 197.1 | A | 8, 1.95* | 48, -1.93 | 0, -0.01 | 0, 0.00 |
| 199.3 | A | 7, 0.90 | 49, -1.97 | 0, 0.00 | 0, 0.00 |
| 201.3 | A | 6, 0.70 | 51, -2.17 | 0, -0.01 | 0, 0.00 |
| 202.1 | A | 3, 0.64 | 54, -2.11 | 1, -0.03 | 1, -0.01 |
| 204.3 | A | 18, 1.07 | 37, -1.68 | 1, -0.01 | 0, 0.00 |
| 205.6 | A | 5, 0.57 | 52, -2.22 | 2, -0.05 | 0, 0.00 |
| 207.4 | A | 16, 0.64* | 55, -2.40 | 1, -0.03 | 4, -0.04 |
| 207.9 | A | 12, 2.51* | 46, -1.89 | 2, -0.04 | 0, 0.00 |
| 210.8 | A | 15, 1.48* | 41, -1.85 | 1, -0.02 | 0, 0.00 |
| 211.9 | A | 17, 1.74* | 37, -1.55 | 1, -0.02 | 0, 0.00 |
| 212.6 | A | 8, 1.39* | 47, -2.05 | 0, -0.01 | 1, -0.01 |
| 213.5 | A | 6, 1.54* | 50, -2.15 | 1, -0.01 | 1, -0.01 |
| 215.3 | A | 20, 2.90* | 42, -1.83 | 1, -0.02 | 1, -0.01 |
| 217.2 | A | 15, 6.75* | 48, -2.13 | 0, -0.01 | 1, -0.01 |
| 218.9 | A | 7, 0.21 | 44, -1.98 | 3, -0.08 | 0, 0.00 |
| 220.4 | A | 8, 1.65* | 46, -1.95 | 1, -0.03 | 0, 0.00 |
| 221.1 | A | 7, 0.70* | 41, -1.83 | 1, -0.01 | 0, 0.00 |
| 222.2 | A | 6, 0.60* | 42, -1.97 | 1, -0.01 | 0, 0.00 |
| 225.3 | A | 8, 2.06* | 44, -2.02 | 1, -0.02 | 0, 0.00 |
| 225.9 | A | 6, 0.79 | 57, -2.90 | 0, -0.01 | 0, 0.00 |
| 227.5 | A | 5, 0.56 | 60, -2.54 | 1, -0.02 | 0, 0.00 |
| 229.0 | A | 14, 3.19* | 40, -1.80 | 1, -0.02 | 0, 0.00 |
| 231.4 | A | 45, 7.31* | 28, -1.25 | 0, -0.01 | 0, 0.00 |
| 231.8 | A | 9, 1.17* | 50, -2.64 | 0, -0.01 | 0, 0.00 |
| 233.1 | A | 8, 1.30* | 43, -2.15 | 0, -0.01 | 0, 0.00 |
| 235.8 | A | 22, 0.97* | 45, -2.08 | 0, -0.01 | 0, 0.00 |
| 236.5 | A | 22, 4.21* | 47, -2.35 | 1, -0.02 | 0, 0.00 |
| 242.2 | A | 26, 2.39* | 63, -3.48 | 1, -0.02 | 0, 0.00 |
| 243.1 | A | 15, 7.78* | 75, -3.33 | 1, -0.02 | 0, 0.00 |
| 245.9 | A | 16, 3.48* | 38, -1.74 | 0, -0.01 | 0, 0.00 |
| 249.7 | A | 40, 10.05 | 34, -1.58 | 1, -0.02 | 0, 0.00 |
| 266.2 | A | 42, 4.74* | 28, -1.71 | 11, -0.34 | 0, 0.00 |
| 272.5 | A | 53, 5.22* | 27, -1.76 | 9, -0.31 | 0, 0.00 |
| 273.9 | A | 26, 9.26* | 42, -2.17 | 25, -0.70 | 0, 0.00 |
| 277.5 | A | 38, 11.33* | 37, -1.99 | 17, -0.49 | 0, 0.00 |
| 285.7 | A | 79, 17.32 | 13, -0.75 | 0, -0.01 | 0, 0.00 |
| 286.8 | A | 53, 14.06 | 29, -1.58 | 12, -0.35 | 0, 0.00 |
| 294.1 | A | 71, 16.83 | 15, -0.87 | 4, -0.13 | 0, 0.00 |
| 305.2 | A | 81, 19.22 | 12, -0.76 | 1, -0.04 | 0, 0.00 |
| 313.9 | A | 71, 21.89* | 16, -1.30 | 9, -0.38 | 0, 0.00 |
| 319.6 | A | 22, -1.24* | 42, -2.51 | 35, -1.13 | 0, 0.00 |
| 325.3 | A | 84, 21.43 | 9, -0.55 | 3, -0.08 | 0, 0.00 |

For a small change of mass, or a mode that the element dominates, and unless the mode mixes with a near one of its own symmetry, a shift is close to ω[√(1 − s(1 − m/m′)) − 1], where m and m′ are the two masses and s is the element's share of the kinetic energy. That is exact for a diatomic molecule, and for any mode to first order in the change of mass. For the mode at 325 cm⁻¹ (A) with ⁶Li that is 325.3 × [√(1 − 0.840 × -0.1538) − 1] = 20.37 cm⁻¹, against 21.43 from the whole matrix. The shifts are harmonic, and leave out the change of volume and the disorder of a mixture of isotopes.

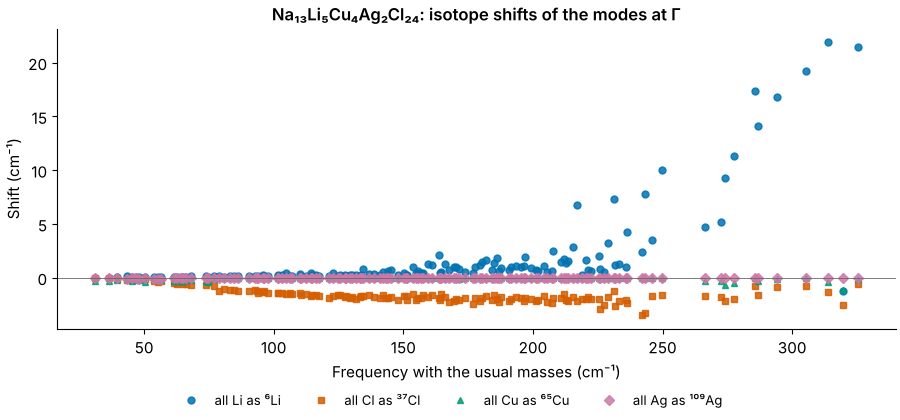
How far each real mode at Γ of polymorph F3 of Na13Li5Cu4Ag2Cl24 moves when all atoms of one element are given another isotope's mass.
